# The orderings of RbMg2Tl4HgI10 on framework F4

The nominal charges in RbMg2Tl4HgI10 are Rb +1, Mg +2, Tl +1, Hg +1 and I -1. This lists ways in which its elements can be arranged on one framework, each relaxed, atoms and cell together. These energies come from a learned interatomic potential, not from DFT, and are for static structures at zero pressure.

Framework F4 was taken from state S2636. In its cell of 36 atoms, Rb and Hg share sites, which gives 6 arrangements. With the shared sites taken as alike it has space group P1, and 1 symmetry operations map the cell on itself. Symmetry leaves 6 distinct ones, and all were relaxed. In 5 the atoms left the framework as they relaxed.

The mean cell, in Å and degrees: a 5.693, b 11.437, c 22.507, α 88.2, β 82.7, γ 90.1
Its other atoms, in fractional coordinates:
Mg 0.128 0.431 0.025
Mg 0.409 0.496 0.474
Mg 0.378 0.047 0.530
Mg 0.171 0.011 0.949
Tl 0.687 0.703 0.917
Tl 0.844 0.304 0.601
Tl 0.698 0.296 0.890
Tl 0.554 0.641 0.168
Tl 0.844 0.719 0.596
Tl 0.964 0.158 0.367
Tl 0.951 0.781 0.393
Tl 0.579 0.224 0.135
I 0.610 0.930 0.124
I 0.385 0.805 0.516
I 0.322 0.117 0.646
I 0.043 0.147 0.219
I 0.347 0.489 0.600
I 0.466 0.606 0.363
I 0.225 0.135 0.839
I 0.886 0.032 0.515
I 0.130 0.185 0.035
I 0.905 0.522 0.482
I 0.627 0.484 0.028
I 0.017 0.744 0.247
I 0.066 0.463 0.147
I 0.191 0.481 0.903
I 0.677 0.999 0.937
I 0.470 0.974 0.342
I 0.146 0.785 0.995
I 0.772 0.363 0.745
I 0.769 0.745 0.753
I 0.419 0.254 0.452
The shared sites:
1 0.769 0.049 0.751
2 0.269 0.557 0.751
3 0.311 0.942 0.230
4 0.987 0.425 0.319

Each line gives the elements on the shared sites in that order, the space group before relaxing if it isn't P1, the number of arrangements that symmetry makes the same as this one, the relaxed volume in Å³/atom, and the energy in meV per atom above the lowest state of RbMg2Tl4HgI10 that the search found. 

Rb Hg Hg Rb, ×1, 40.36, +74.4, left the framework
Rb Rb Hg Hg, ×1, 40.34, +59.9
Rb Hg Rb Hg, ×1, 40.01, +94.6, left the framework
Hg Rb Hg Rb, ×1, 39.96, +76.2, left the framework
Hg Hg Rb Rb, ×1, 39.43, +73.6, left the framework
Hg Rb Rb Hg, ×1, 40.36, +77.1, left the framework

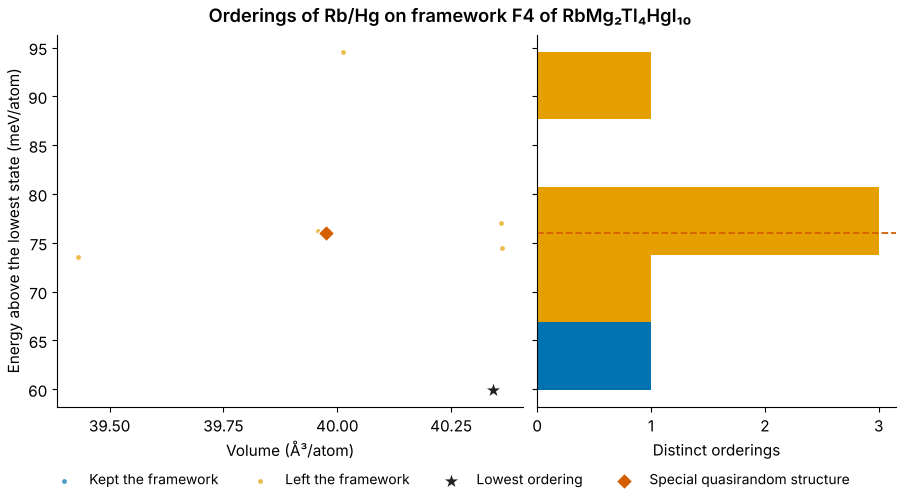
The 6 distinct orderings of Rb/Hg in the 36-atom cell of framework F4 lie from +59.9 to +94.6 meV/atom once relaxed. The special quasirandom structure lies at +76.0. The mean over all arrangements is +76.0. In 5 the atoms left the framework.
